# Powder patterns and thermal motion: MgCu2Se3O8, polymorph S2

DFT here is VASP in r²SCAN+rVV10.

The nominal charges in MgCu2Se3O8 are Mg +2, Cu +1, Se +4 and O -2.

The phonons here are calculated in the learned interatomic potential that was used for the structure search.

A powder pattern is how a laboratory would recognise the phase. The lines' places follow from the cell by Bragg's law, λ = 2d sin θ, and their strengths from the structure factor F = Σ f·exp(−2π² g·U·g)·exp(2πi g·r), summed over the atoms. Here g is the reciprocal vector of length 1/d, r an atom's place, U its tensor of mean square displacements, and f its scattering strength. For X-rays f starts at the atomic number and falls with sin θ/λ, and for neutrons it's a fixed length, which doesn't grow with the atomic number. Both come from standard tables for neutral, natural atoms. The wavelength is set to λ = 1.5406 Å (copper Kα₁) throughout.

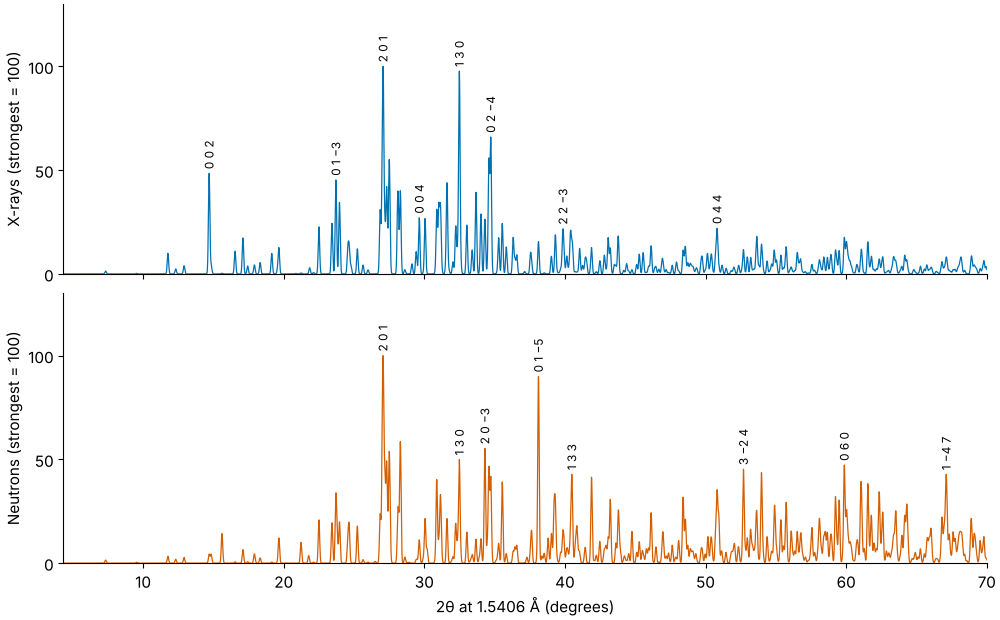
The calculated powder pattern of S2, for X-rays (top) and neutrons (bottom). Lines are given a full width of 0.12°, and some strong peaks are labelled, in the conventional cell of S2, by the reflection that adds the most at their top.

## Polymorph S2

DFT's static cell, in P-1, has a = 6.804, b = 9.240 and c = 12.024 Å, with α = 92.8°, β = 90.1° and γ = 93.3°. The thermal strain comes from the learned potential's phonons in twelve strained cells. To first order it is the elastic compliance times Σ E·γ/V, where E is a mode's energy with its zero-point part, γ its Grüneisen tensor and V the volume. At 300 K that gives 0.87%, 0.53% and 0.30% along a, b and c. The cell then has a = 6.862, b = 9.289 and c = 12.060 Å, with α = 92.7°, β = 90.1° and γ = 93.4°, which is 1.7% larger in volume. The fractional coordinates are left as DFT's.

### Thermal motion

An atom of mass m has U = Σ E·e·e*/(m·ω²), averaged over the mesh's wave vectors and summed over the branches, where E is a mode's energy with its zero-point part and e the atom's part of its eigenvector. These come from the learned potential's harmonic phonons, on a mesh of 8×6×6. A finite mesh misses a little of the longest waves' motion. At 300 K the distinct sites have the following, in Å², with B = 8π²U for the mean.

| Element and Wyckoff letter | x | y | z | Least U | Middle | Greatest | Mean U | B |
| --- | --- | --- | --- | --- | --- | --- | --- | --- |
| O i | 0.3556 | 0.3497 | 0.2057 | 0.0102 | 0.0154 | 0.0261 | 0.0172 | 1.36 |
| O i | 0.1160 | 0.9863 | 0.7237 | 0.0091 | 0.0123 | 0.0185 | 0.0133 | 1.05 |
| O i | 0.7145 | 0.5466 | 0.0328 | 0.0078 | 0.0147 | 0.0250 | 0.0158 | 1.25 |
| O i | 0.6271 | 0.1135 | 0.1411 | 0.0071 | 0.0083 | 0.0176 | 0.0110 | 0.87 |
| O i | 0.2228 | 0.9641 | 0.4363 | 0.0081 | 0.0162 | 0.0236 | 0.0159 | 1.26 |
| O i | 0.2662 | 0.4781 | 0.5905 | 0.0081 | 0.0111 | 0.0227 | 0.0140 | 1.10 |
| O i | 0.6103 | 0.8137 | 0.0502 | 0.0076 | 0.0178 | 0.0214 | 0.0156 | 1.24 |
| O i | 0.8626 | 0.2930 | 0.9614 | 0.0066 | 0.0137 | 0.0192 | 0.0132 | 1.04 |
| O i | 0.1551 | 0.6809 | 0.4476 | 0.0068 | 0.0149 | 0.0172 | 0.0130 | 1.02 |
| O i | 0.3791 | 0.2023 | 0.5653 | 0.0073 | 0.0174 | 0.0186 | 0.0144 | 1.14 |
| O i | 0.0995 | 0.3800 | 0.3657 | 0.0073 | 0.0105 | 0.0197 | 0.0125 | 0.99 |
| O i | 0.0024 | 0.5641 | 0.8401 | 0.0075 | 0.0092 | 0.0256 | 0.0141 | 1.11 |
| O i | 0.2309 | 0.9804 | 0.0875 | 0.0078 | 0.0105 | 0.0251 | 0.0144 | 1.14 |
| O i | 0.4316 | 0.8778 | 0.6392 | 0.0075 | 0.0088 | 0.0184 | 0.0116 | 0.91 |
| O i | 0.1800 | 0.7952 | 0.2486 | 0.0090 | 0.0130 | 0.0248 | 0.0156 | 1.23 |
| O i | 0.3030 | 0.3171 | 0.7650 | 0.0086 | 0.0144 | 0.0166 | 0.0132 | 1.04 |
| Mg d | 0.5000 | 0.0000 | 0.0000 | 0.0066 | 0.0085 | 0.0120 | 0.0091 | 0.71 |
| Mg f | 0.5000 | 0.0000 | 0.5000 | 0.0070 | 0.0108 | 0.0165 | 0.0114 | 0.90 |
| Mg c | 0.0000 | 0.5000 | 0.0000 | 0.0069 | 0.0080 | 0.0114 | 0.0088 | 0.69 |
| Mg g | 0.0000 | 0.5000 | 0.5000 | 0.0073 | 0.0074 | 0.0157 | 0.0101 | 0.80 |
| Cu i | 0.0009 | 0.1931 | 0.3210 | 0.0092 | 0.0148 | 0.0199 | 0.0146 | 1.15 |
| Cu i | 0.8152 | 0.2741 | 0.1499 | 0.0077 | 0.0140 | 0.0299 | 0.0172 | 1.36 |
| Cu i | 0.7442 | 0.8323 | 0.8451 | 0.0085 | 0.0178 | 0.0268 | 0.0177 | 1.40 |
| Cu i | 0.6656 | 0.3204 | 0.3671 | 0.0080 | 0.0219 | 0.0269 | 0.0189 | 1.49 |
| Se i | 0.5707 | 0.6416 | 0.3640 | 0.0071 | 0.0086 | 0.0100 | 0.0086 | 0.68 |
| Se i | 0.4428 | 0.3506 | 0.9017 | 0.0072 | 0.0084 | 0.0094 | 0.0083 | 0.66 |
| Se i | 0.0628 | 0.8438 | 0.1222 | 0.0072 | 0.0080 | 0.0096 | 0.0083 | 0.65 |
| Se i | 0.9328 | 0.1711 | 0.6070 | 0.0072 | 0.0081 | 0.0101 | 0.0085 | 0.67 |
| Se i | 0.8093 | 0.5309 | 0.7484 | 0.0057 | 0.0091 | 0.0106 | 0.0085 | 0.67 |
| Se i | 0.6345 | 0.0049 | 0.2543 | 0.0059 | 0.0066 | 0.0112 | 0.0079 | 0.62 |

| T (K) | Mean U of O | Mean U of Mg | Mean U of Cu | Mean U of Se |
| --- | --- | --- | --- | --- |
| 0 | 0.0041 | 0.0030 | 0.0028 | 0.0016 |
| 100 | 0.0062 | 0.0044 | 0.0062 | 0.0032 |
| 200 | 0.0099 | 0.0070 | 0.0116 | 0.0057 |
| 300 | 0.0141 | 0.0098 | 0.0171 | 0.0083 |
| 400 | 0.0183 | 0.0128 | 0.0227 | 0.0110 |
| 600 | 0.0270 | 0.0189 | 0.0339 | 0.0164 |
| 900 | 0.0401 | 0.0281 | 0.0508 | 0.0246 |

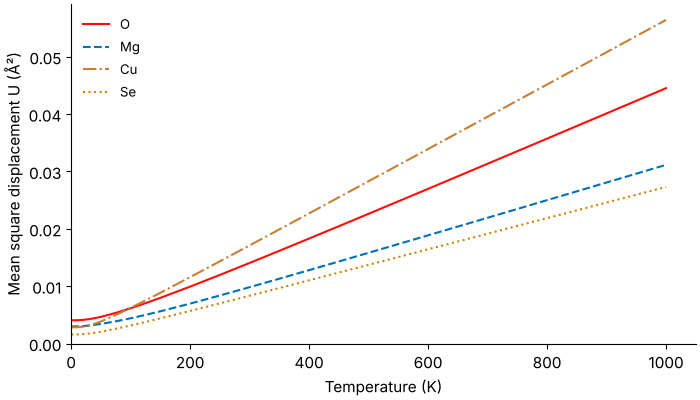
The harmonic mean square displacement along one direction in S2, averaged over directions and over each element's atoms. What remains at 0 K is zero-point motion.

### The strongest X-ray line, worked through

For 1 3 0, d = 2.7537 Å, so 2θ = 32.49° and sin θ/λ = 0.1816 per Å. Each element's sum is over its atoms in the calculated cell of 56, and holds their phases and thermal factors.

| Element | f (electrons) | Sum, real part | Imaginary part |
| --- | --- | --- | --- |
| O | 5.94 | 6.467 | 0.000 |
| Mg | 8.99 | −3.906 | 0.000 |
| Cu | 24.21 | −4.233 | 0.000 |
| Se | 27.74 | −10.161 | 0.000 |

Adding f times each sum gives |F| = 381.1 electrons. The line's strength is |F|² times the number of equivalent reflections, 2, times the Lorentz and polarisation factor (1 + cos²2θ)/(sin²θ·cos θ) = 22.8. Neutrons have the same form without the factor 1 + cos²2θ.

### Lines

From 2θ = 3.1° to 70°, 463 distinct reflections reach 1% of the strongest for X-rays or for neutrons. These are the 150 strongest. Reflections that overlap are listed apart.

| h k l | d (Å) | 2θ (°) | Equivalents | X-ray F (electrons) | X-ray strength (strongest = 100) | Neutron F (fm) | Neutron strength (strongest = 100) |
| --- | --- | --- | --- | --- | --- | --- | --- |
| 0 1 −1 | 7.5167 | 11.76 | 2 | 42.8 | 10.4 | 9.6 | 3.7 |
| 0 0 2 | 6.0233 | 14.69 | 2 | 118.5 | 50.7 | 13.6 | 4.8 |
| 1 −1 0 | 5.6724 | 15.61 | 2 | 10.6 | 0.4 | 26.4 | 15.9 |
| 1 1 0 | 5.3564 | 16.54 | 2 | 63.6 | 11.5 | 6.0 | 0.7 |
| 1 −1 1 | 5.1821 | 17.10 | 2 | 82.4 | 18.0 | 19.4 | 7.2 |
| 0 2 0 | 4.6312 | 19.15 | 2 | 70.1 | 10.3 | 6.0 | 0.6 |
| 1 0 2 | 4.5127 | 19.66 | 2 | 80.5 | 12.9 | 30.5 | 13.5 |
| 1 −1 2 | 4.1820 | 21.23 | 2 | 17.3 | 0.5 | 29.9 | 11.2 |
| 1 −2 0 | 3.9479 | 22.50 | 2 | 125.0 | 23.4 | 45.2 | 22.7 |
| 1 −2 1 | 3.7940 | 23.43 | 2 | 136.1 | 25.5 | 45.9 | 21.7 |
| 0 1 −3 | 3.7495 | 23.71 | 2 | 187.7 | 47.4 | 58.9 | 34.9 |
| 1 2 0 | 3.7343 | 23.81 | 2 | 0.5 | 0.0 | 35.0 | 12.3 |
| −1 2 1 | 3.7105 | 23.96 | 2 | 165.6 | 36.1 | 47.3 | 22.1 |
| 0 1 3 | 3.6222 | 24.56 | 2 | 99.0 | 12.2 | 36.1 | 12.2 |
| 1 2 −1 | 3.6087 | 24.65 | 2 | 102.5 | 13.0 | 45.2 | 19.1 |
| 1 2 1 | 3.5264 | 25.23 | 2 | 103.7 | 12.7 | 47.2 | 19.9 |
| 1 −1 3 | 3.3168 | 26.86 | 2 | 175.5 | 31.9 | 57.2 | 25.9 |
| 2 0 −1 | 3.2987 | 27.01 | 2 | 205.0 | 43.0 | 79.6 | 49.7 |
| 2 0 1 | 3.2904 | 27.08 | 2 | 285.6 | 83.0 | 104.5 | 85.1 |
| 2 −1 0 | 3.2769 | 27.19 | 2 | 145.4 | 21.3 | 73.4 | 41.7 |
| 1 1 −3 | 3.2620 | 27.32 | 2 | 207.0 | 42.8 | 82.7 | 52.4 |
| −1 2 2 | 3.2464 | 27.45 | 2 | 108.2 | 11.6 | 45.6 | 15.8 |
| −1 1 3 | 3.2394 | 27.51 | 2 | 227.3 | 50.8 | 79.5 | 47.9 |
| 2 −1 1 | 3.1718 | 28.11 | 2 | 194.2 | 35.4 | 50.5 | 18.5 |
| 1 1 3 | 3.1660 | 28.16 | 2 | 102.6 | 9.8 | 46.5 | 15.7 |
| 2 1 0 | 3.1517 | 28.29 | 2 | 211.5 | 41.4 | 91.5 | 60.1 |
| 2 1 1 | 3.0339 | 29.42 | 2 | 113.3 | 10.9 | 15.9 | 1.7 |
| 0 0 4 | 3.0117 | 29.64 | 2 | 183.7 | 28.3 | 43.6 | 12.5 |
| 2 0 2 | 2.9713 | 30.05 | 2 | 185.0 | 27.9 | 60.9 | 23.7 |
| 2 −1 2 | 2.8934 | 30.88 | 2 | 204.3 | 32.1 | 85.7 | 44.7 |
| 1 −3 0 | 2.8801 | 31.03 | 2 | 208.1 | 32.9 | 41.5 | 10.4 |
| 1 −2 3 | 2.8696 | 31.14 | 2 | 203.9 | 31.4 | 74.2 | 32.9 |
| 1 −3 1 | 2.8282 | 31.61 | 2 | 248.0 | 44.9 | 63.7 | 23.6 |
| 2 −2 1 | 2.7762 | 32.22 | 2 | 72.1 | 3.6 | 45.8 | 11.8 |
| −1 3 1 | 2.7748 | 32.23 | 2 | 168.5 | 19.9 | 40.1 | 9.0 |
| −1 2 3 | 2.7637 | 32.37 | 2 | 110.9 | 8.5 | 38.6 | 8.3 |
| 1 3 0 | 2.7537 | 32.49 | 2 | 381.1 | 100.0 | 97.1 | 52.2 |
| 1 3 −1 | 2.7105 | 33.02 | 2 | 192.4 | 24.6 | 55.8 | 16.7 |
| 1 2 3 | 2.6806 | 33.40 | 2 | 132.9 | 11.5 | 21.6 | 2.5 |
| 1 1 −4 | 2.6607 | 33.66 | 2 | 157.1 | 15.7 | 35.4 | 6.5 |
| 1 3 1 | 2.6591 | 33.68 | 2 | 203.4 | 26.3 | 35.9 | 6.7 |
| −1 1 4 | 2.6328 | 34.02 | 2 | 210.7 | 27.7 | 50.1 | 12.8 |
| 2 0 −3 | 2.6121 | 34.30 | 2 | 212.5 | 27.6 | 111.0 | 61.6 |
| 2 0 3 | 2.5998 | 34.47 | 2 | 0.3 | 0.0 | 41.9 | 8.7 |
| 2 −2 2 | 2.5911 | 34.59 | 2 | 109.9 | 7.3 | 69.9 | 24.1 |
| 1 1 4 | 2.5910 | 34.59 | 2 | 284.2 | 48.6 | 72.8 | 26.1 |
| 0 2 −4 | 2.5812 | 34.73 | 2 | 336.2 | 67.3 | 96.0 | 45.0 |
| −2 2 2 | 2.5416 | 35.29 | 2 | 177.0 | 18.0 | 46.0 | 10.1 |
| −2 1 3 | 2.5238 | 35.54 | 2 | 212.0 | 25.4 | 96.5 | 43.6 |
| 2 1 −3 | 2.5043 | 35.83 | 2 | 152.9 | 13.0 | 27.3 | 3.4 |
| 0 2 4 | 2.4719 | 36.31 | 2 | 182.8 | 18.0 | 36.4 | 6.0 |
| 1 3 2 | 2.4636 | 36.44 | 2 | 115.1 | 7.1 | 42.8 | 8.2 |
| 2 1 3 | 2.4549 | 36.57 | 2 | 133.0 | 9.4 | 45.9 | 9.4 |
| 0 3 3 | 2.3935 | 37.55 | 2 | 134.2 | 9.0 | 35.8 | 5.4 |
| 1 −3 3 | 2.3885 | 37.63 | 2 | 96.4 | 4.6 | 61.4 | 15.9 |
| 0 1 −5 | 2.3591 | 38.12 | 2 | 183.3 | 16.3 | 155.7 | 100.0 |
| 1 3 −3 | 2.3192 | 38.80 | 2 | 10.4 | 0.1 | 56.9 | 12.9 |
| 0 1 5 | 2.3053 | 39.04 | 2 | 91.2 | 3.8 | 63.5 | 15.9 |
| −1 3 3 | 2.2950 | 39.22 | 2 | 11.4 | 0.1 | 84.3 | 27.8 |
| −2 2 3 | 2.2898 | 39.32 | 2 | 207.8 | 19.6 | 86.3 | 29.1 |
| 2 2 −3 | 2.2608 | 39.84 | 2 | 210.2 | 19.5 | 60.3 | 13.8 |
| 2 0 4 | 2.2563 | 39.92 | 2 | 148.2 | 9.6 | 52.4 | 10.4 |
| 3 0 −1 | 2.2454 | 40.13 | 2 | 141.0 | 8.6 | 38.2 | 5.5 |
| 2 −1 4 | 2.2310 | 40.40 | 2 | 209.2 | 18.7 | 48.3 | 8.7 |
| 2 3 0 | 2.2279 | 40.46 | 2 | 72.0 | 2.2 | 66.3 | 16.3 |
| 1 3 3 | 2.2256 | 40.50 | 2 | 121.0 | 6.2 | 85.1 | 26.8 |
| 1 1 −5 | 2.2233 | 40.54 | 2 | 147.3 | 9.2 | 43.0 | 6.8 |
| 3 −1 1 | 2.2131 | 40.74 | 2 | 39.7 | 0.7 | 49.9 | 9.1 |
| −3 1 1 | 2.2077 | 40.84 | 2 | 36.4 | 0.6 | 68.9 | 17.3 |
| 1 4 0 | 2.1548 | 41.89 | 2 | 173.7 | 11.9 | 105.9 | 39.0 |
| 3 −1 2 | 2.1112 | 42.80 | 2 | 157.7 | 9.3 | 44.3 | 6.6 |
| 3 −2 0 | 2.0984 | 43.07 | 2 | 220.2 | 17.9 | 63.8 | 13.5 |
| 1 −2 5 | 2.0919 | 43.21 | 2 | 134.4 | 6.6 | 70.5 | 16.4 |
| 2 −2 4 | 2.0910 | 43.23 | 2 | 133.1 | 6.5 | 74.6 | 18.3 |
| 3 −2 1 | 2.0733 | 43.62 | 2 | 102.1 | 3.7 | 57.5 | 10.7 |
| 3 1 −2 | 2.0660 | 43.78 | 2 | 207.4 | 15.3 | 52.0 | 8.7 |
| −1 4 2 | 2.0656 | 43.79 | 2 | 85.5 | 2.6 | 64.0 | 13.2 |
| 1 2 −5 | 2.0632 | 43.85 | 2 | 46.4 | 0.8 | 50.6 | 8.2 |
| −1 2 5 | 2.0231 | 44.76 | 2 | 79.6 | 2.1 | 74.2 | 17.1 |
| 3 2 0 | 2.0010 | 45.28 | 2 | 172.5 | 9.8 | 59.1 | 10.6 |
| 2 0 5 | 1.9662 | 46.13 | 2 | 113.8 | 4.1 | 66.4 | 13.0 |
| 3 2 1 | 1.9662 | 46.13 | 2 | 150.0 | 7.1 | 59.9 | 10.6 |
| 2 −1 5 | 1.9525 | 46.47 | 2 | 101.7 | 3.2 | 54.8 | 8.7 |
| 2 1 −5 | 1.9333 | 46.96 | 2 | 128.0 | 5.0 | 68.0 | 13.2 |
| 1 −1 6 | 1.9078 | 47.63 | 2 | 68.8 | 1.4 | 58.7 | 9.6 |
| 3 −3 0 | 1.8908 | 48.08 | 2 | 63.4 | 1.2 | 63.7 | 11.1 |
| 0 4 −4 | 1.8792 | 48.40 | 2 | 202.0 | 11.6 | 112.2 | 34.2 |
| 3 −2 3 | 1.8730 | 48.57 | 2 | 190.4 | 10.2 | 86.4 | 20.1 |
| 2 4 0 | 1.8671 | 48.73 | 2 | 137.6 | 5.3 | 59.6 | 9.5 |
| 3 −3 2 | 1.8170 | 50.17 | 2 | 88.6 | 2.1 | 62.6 | 10.0 |
| 2 −4 3 | 1.7984 | 50.72 | 2 | 177.1 | 8.0 | 62.7 | 9.8 |
| 0 4 4 | 1.7951 | 50.82 | 2 | 290.5 | 21.5 | 119.5 | 35.7 |
| −3 3 2 | 1.7912 | 50.94 | 2 | 118.2 | 3.5 | 97.3 | 23.6 |
| 2 0 −6 | 1.7357 | 52.69 | 2 | 100.7 | 2.4 | 97.8 | 22.5 |
| 3 −2 4 | 1.7357 | 52.69 | 2 | 203.4 | 9.7 | 108.0 | 27.5 |
| 3 −3 3 | 1.7274 | 52.97 | 2 | 190.3 | 8.4 | 64.2 | 9.6 |
| 2 4 −3 | 1.7201 | 53.21 | 2 | 184.0 | 7.8 | 74.6 | 12.9 |
| −3 2 4 | 1.7081 | 53.61 | 2 | 199.8 | 9.0 | 78.7 | 14.2 |
| 0 1 −7 | 1.7066 | 53.66 | 2 | 228.0 | 11.7 | 79.4 | 14.4 |
| 3 3 2 | 1.6975 | 53.97 | 2 | 242.3 | 13.0 | 144.2 | 47.1 |
| 3 2 −4 | 1.6859 | 54.37 | 2 | 170.6 | 6.3 | 78.7 | 13.9 |
| 2 −5 0 | 1.6718 | 54.87 | 2 | 202.2 | 8.7 | 66.1 | 9.6 |
| 1 5 2 | 1.6703 | 54.93 | 2 | 68.3 | 1.0 | 88.2 | 17.1 |
| 2 −2 6 | 1.6584 | 55.35 | 2 | 198.6 | 8.3 | 100.1 | 21.8 |
| 3 2 4 | 1.6481 | 55.73 | 2 | 194.5 | 7.8 | 95.8 | 19.7 |
| −1 5 3 | 1.6272 | 56.51 | 2 | 196.2 | 7.7 | 80.7 | 13.7 |
| −4 2 1 | 1.6209 | 56.75 | 2 | 173.6 | 6.0 | 63.5 | 8.4 |
| −2 2 6 | 1.6197 | 56.79 | 2 | 66.0 | 0.9 | 65.7 | 9.0 |
| 1 −2 7 | 1.5998 | 57.57 | 2 | 140.5 | 3.8 | 83.2 | 14.1 |
| 1 −5 4 | 1.5870 | 58.07 | 2 | 95.5 | 1.7 | 69.1 | 9.6 |
| 4 −2 2 | 1.5859 | 58.12 | 2 | 132.2 | 3.3 | 77.4 | 12.1 |
| 3 4 0 | 1.5793 | 58.39 | 2 | 171.7 | 5.5 | 71.9 | 10.3 |
| −4 2 2 | 1.5762 | 58.51 | 2 | 50.6 | 0.5 | 68.0 | 9.2 |
| 4 0 3 | 1.5726 | 58.66 | 2 | 211.7 | 8.2 | 84.5 | 14.2 |
| 2 5 1 | 1.5677 | 58.86 | 2 | 152.1 | 4.2 | 64.4 | 8.2 |
| 2 4 4 | 1.5587 | 59.23 | 2 | 232.5 | 9.7 | 127.0 | 31.6 |
| 1 5 −4 | 1.5523 | 59.50 | 2 | 255.9 | 11.6 | 131.4 | 33.5 |
| 0 6 0 | 1.5437 | 59.87 | 2 | 320.1 | 18.0 | 163.9 | 51.8 |
| 2 0 −7 | 1.5407 | 60.00 | 2 | 231.4 | 9.3 | 80.1 | 12.3 |
| 1 2 7 | 1.5393 | 60.06 | 2 | 208.1 | 7.5 | 88.6 | 15.0 |
| 4 −3 0 | 1.5371 | 60.15 | 2 | 198.4 | 6.8 | 75.0 | 10.8 |
| 0 3 −7 | 1.5344 | 60.27 | 2 | 148.1 | 3.8 | 66.4 | 8.4 |
| 4 2 2 | 1.5169 | 61.04 | 2 | 182.4 | 5.6 | 131.1 | 32.2 |
| 3 3 4 | 1.5153 | 61.11 | 2 | 206.2 | 7.1 | 96.3 | 17.3 |
| 2 4 −5 | 1.5059 | 61.53 | 2 | 174.1 | 5.0 | 103.0 | 19.6 |
| 0 0 8 | 1.5058 | 61.53 | 2 | 225.8 | 8.4 | 85.8 | 13.6 |
| 2 5 −3 | 1.5005 | 61.77 | 2 | 181.3 | 5.4 | 103.0 | 19.5 |
| 1 3 −7 | 1.4892 | 62.30 | 2 | 121.9 | 2.4 | 86.4 | 13.5 |
| 3 4 −3 | 1.4878 | 62.36 | 2 | 189.5 | 5.8 | 130.0 | 30.6 |
| 0 4 6 | 1.4826 | 62.60 | 2 | 95.8 | 1.5 | 75.9 | 10.4 |
| −4 3 2 | 1.4826 | 62.61 | 2 | 151.4 | 3.6 | 78.5 | 11.1 |
| 4 1 −4 | 1.4662 | 63.39 | 2 | 191.3 | 5.7 | 72.7 | 9.3 |
| −1 6 2 | 1.4631 | 63.53 | 2 | 174.9 | 4.7 | 104.0 | 19.1 |
| 1 5 −5 | 1.4546 | 63.95 | 2 | 151.8 | 3.5 | 91.0 | 14.5 |
| −1 3 7 | 1.4506 | 64.15 | 2 | 194.0 | 5.7 | 92.2 | 14.8 |
| 4 1 4 | 1.4499 | 64.18 | 2 | 164.3 | 4.1 | 78.5 | 10.7 |
| 2 4 5 | 1.4475 | 64.30 | 2 | 202.7 | 6.2 | 121.8 | 25.7 |
| 1 6 −3 | 1.4161 | 65.91 | 2 | 115.1 | 1.9 | 83.6 | 11.7 |
| 4 0 −5 | 1.3990 | 66.82 | 2 | 193.8 | 5.2 | 117.2 | 22.6 |
| 3 −4 5 | 1.3966 | 66.95 | 2 | 114.7 | 1.8 | 87.5 | 12.5 |
| 3 −3 6 | 1.3940 | 67.09 | 2 | 111.0 | 1.7 | 91.2 | 13.6 |
| 1 −4 7 | 1.3935 | 67.12 | 2 | 183.0 | 4.6 | 114.9 | 21.5 |
| 4 0 5 | 1.3927 | 67.16 | 2 | 127.7 | 2.2 | 89.5 | 13.1 |
| −1 2 8 | 1.3897 | 67.33 | 2 | 110.2 | 1.6 | 95.8 | 14.9 |
| 4 3 −3 | 1.3847 | 67.60 | 2 | 119.4 | 1.9 | 100.1 | 16.2 |
| −2 4 6 | 1.3819 | 67.76 | 2 | 100.9 | 1.4 | 76.4 | 9.4 |
| 2 6 1 | 1.3612 | 68.93 | 2 | 212.7 | 5.8 | 75.6 | 9.0 |
| −3 4 5 | 1.3569 | 69.18 | 2 | 125.4 | 2.0 | 76.6 | 9.2 |
| 0 4 7 | 1.3510 | 69.53 | 2 | 136.2 | 2.4 | 87.7 | 12.0 |
| 1 3 −8 | 1.3464 | 69.79 | 2 | 221.1 | 6.2 | 91.9 | 13.1 |

## Limits

As a test, six supercells were drawn from the harmonic phonons' own distribution of displacements, with zero-point motion. This is the rms force that the harmonic constants miss in them, as a share of the whole, at the first of 100, 300 and 600 K where it passes 40%. The test's supercell is smaller than the phonons', and has harmonic constants of its own. A large share need not shift an element's mean frequency much.

| T (K) | All atoms of S2 | O | Mg | Cu | Se |
| --- | --- | --- | --- | --- | --- |
| 600 | 37% | 38% | 42% | 40% | 33% |

Texture, absorption, anomalous scattering and diffuse scattering are left out. For Mg in S2 42% of the rms force isn't harmonic at 600 K, so that element's motion is rough from there. No separate long-range electric term is added to the phonons, so the splitting of longitudinal from transverse optical modes is missing at Γ and rough near it.
